# Phonon polaritons: PoGeO3, polymorph S7

The nominal charges in PoGeO3 are Po +2, Ge +4 and O -2.

The modes are from r²SCAN+rVV10, and the response to a field from r²SCAN, in our DFT code.

Light and a polar vibration of the same frequency mix into a phonon polariton. Its wave vector is k = 2πν√ε(ν), where ε(ν) is ε∞ plus each mode's S/(ν₀² − ν²). The strengths S follow from the Born charges and the modes, and are printed in the log of the infrared spectrum.

With ε∞ of 6.463, 7.481 and 11.396 along x, y and z, and without damping, these give the following. A dash marks a negative permittivity, at which no wave travels. Only the diagonal is used, which is approximate in a crystal of this low symmetry.

| cm⁻¹ | ε xx | ε yy | ε zz | k/2π along x, y, z's fields (cm⁻¹) |
| --- | --- | --- | --- | --- |
| 10.4 | 53.28 | 20.24 | 185.39 | 76 47 142 |
| 20.4 | 66.39 | 20.38 | 253.18 | 166 92 325 |
| 30.4 | 173.82 | 20.64 | 811.33 | 401 138 866 |
| 40.4 | -36.58 | 21.03 | -284.02 | – 185 – |
| 50.4 | 2.83 | 21.60 | -80.13 | 85 234 – |
| 60.4 | 12.99 | 22.44 | -28.53 | 218 286 – |
| 70.4 | 18.02 | 23.74 | -3.16 | 299 343 – |
| 80.4 | 21.64 | 25.95 | 17.46 | 374 410 336 |
| 90.4 | 26.63 | 30.62 | 72.35 | 467 500 769 |
| 100.4 | 26.35 | 51.35 | 9.77 | 515 719 314 |
| 110.4 | 27.90 | -0.40 | -13.32 | 583 – – |
| 120.4 | 33.71 | 25.89 | 1.45 | 699 613 145 |
| 130.4 | 46.20 | 296.37 | 9.46 | 886 2245 401 |
| 140.4 | 320.75 | -7.67 | 47.33 | 2514 – 966 |
| 150.4 | 3.87 | 4.09 | 11.68 | 296 304 514 |
| 160.4 | 21.71 | 8.23 | 16.66 | 747 460 655 |
| 170.4 | 33.54 | 10.50 | 20.94 | 987 552 780 |
| 180.4 | 52.74 | 12.02 | 26.97 | 1310 625 937 |
| 190.4 | 138.20 | 13.17 | 47.62 | 2238 691 1314 |
| 200.4 | -94.88 | 14.13 | 1.97 | – 753 281 |
| 210.4 | -78.80 | 14.99 | -36.07 | – 815 – |
| 220.4 | -13.21 | 15.81 | 14.10 | – 876 828 |
| 230.4 | -2.19 | 16.62 | 20.90 | – 939 1053 |
| 240.4 | 4.62 | 17.49 | 26.59 | 517 1005 1240 |
| 250.4 | 10.75 | 18.81 | 33.98 | 821 1086 1460 |
| 260.4 | 19.02 | 19.33 | 47.88 | 1136 1145 1802 |
| 270.4 | 42.40 | 20.53 | 100.15 | 1761 1225 2706 |
| 280.4 | -24.05 | 21.93 | -130.07 | – 1313 – |
| 290.4 | -52.45 | 23.75 | -21.20 | – 1415 – |
| 300.4 | -13.00 | 31.17 | -1.50 | – 1677 – |
| 310.4 | -4.81 | 27.32 | 7.84 | – 1622 869 |
| 320.4 | -0.71 | 31.07 | 14.98 | – 1786 1240 |
| 330.4 | 1.97 | 36.16 | 22.77 | 464 1987 1577 |
| 340.4 | 4.07 | 44.07 | 35.21 | 687 2260 2020 |
| 350.4 | 6.24 | 58.42 | 71.36 | 875 2678 2960 |
| 360.4 | -0.33 | 93.18 | -362.39 | – 3479 – |
| 370.4 | 6.80 | 312.61 | -36.42 | 966 6549 – |
| 380.4 | 8.42 | -159.05 | -12.41 | 1104 – – |
| 390.4 | 9.89 | -42.56 | -1.83 | 1228 – – |
| 400.4 | 11.62 | -73.98 | 6.52 | 1365 – 1022 |
| 410.4 | 14.52 | -29.35 | 19.10 | 1564 – 1794 |
| 420.4 | 38.53 | -18.74 | 117.11 | 2609 – 4549 |
| 430.4 | 6.68 | -12.84 | -32.94 | 1112 – – |
| 440.4 | 11.28 | -8.91 | -12.09 | 1479 – – |
| 450.4 | 13.76 | -6.02 | -5.61 | 1671 – – |
| 460.4 | 16.08 | -3.73 | -2.15 | 1846 – – |
| 470.4 | 18.73 | -1.78 | 0.14 | 2036 – 176 |
| 480.4 | 22.13 | 0.07 | 1.86 | 2260 126 656 |
| 490.4 | 26.97 | 2.74 | 3.27 | 2547 811 887 |
| 500.4 | 34.76 | 2.49 | 4.53 | 2950 789 1064 |
| 510.4 | 49.98 | 9.09 | 5.74 | 3608 1539 1223 |
| 520.4 | 94.81 | 0.06 | 7.13 | 5067 131 1389 |
| 530.4 | 28386.58 | 5.70 | 140.32 | 89363 1266 6283 |
| 540.4 | -82.15 | 13.44 | 9.59 | – 1981 1673 |
| 550.4 | -35.52 | 694.87 | 13.53 | – 14509 2025 |
| 560.4 | -11.10 | -12.39 | 32.22 | – – 3181 |
| 570.4 | -25.30 | -4.95 | -9.37 | – – – |
| 580.4 | -13.41 | -2.25 | 5.47 | – – 1358 |
| 590.4 | -21.41 | -0.76 | -18.45 | – – – |
| 600.4 | -10.72 | 0.24 | 0.04 | – 293 121 |
| 610.4 | -7.94 | 1.00 | 2.64 | – 610 991 |
| 620.4 | -6.12 | 1.67 | 3.95 | – 801 1234 |
| 630.4 | -4.76 | 4.90 | 4.91 | – 1395 1396 |
| 640.4 | -3.66 | 2.13 | 6.66 | – 935 1653 |
| 650.4 | -2.81 | 2.62 | 5.21 | – 1052 1484 |
| 660.4 | -2.07 | 3.02 | 5.87 | – 1148 1600 |
| 670.4 | -1.44 | 3.56 | 6.28 | – 1265 1679 |
| 680.4 | -0.89 | 0.48 | 6.59 | – 469 1747 |
| 690.4 | -0.42 | 3.16 | 6.86 | – 1228 1809 |
| 700.4 | 0.00 | 3.53 | 7.10 | 22 1315 1866 |
| 710.4 | 0.37 | 3.77 | 7.31 | 435 1379 1921 |
| 720.4 | 0.71 | 3.98 | 7.50 | 607 1438 1973 |
| 730.4 | 1.01 | 4.06 | 7.67 | 735 1471 2023 |
| 740.4 | 1.29 | 4.25 | 7.83 | 840 1526 2071 |
| 750.4 | 1.54 | 4.39 | 7.97 | 930 1572 2119 |
| 760.4 | 1.76 | 4.52 | 8.10 | 1010 1616 2165 |
| 770.4 | 1.97 | 4.63 | 8.23 | 1082 1658 2210 |
| 780.4 | 2.17 | 4.74 | 8.34 | 1149 1699 2254 |
| 790.4 | 2.35 | 4.84 | 8.45 | 1211 1739 2298 |
| 800.4 | 2.51 | 4.94 | 8.55 | 1269 1778 2341 |
| 810.4 | 2.67 | 5.02 | 8.65 | 1324 1817 2383 |
| 820.4 | 2.81 | 5.11 | 8.74 | 1376 1854 2425 |
| 830.4 | 2.95 | 5.19 | 8.82 | 1426 1891 2466 |
| 840.4 | 3.07 | 5.26 | 8.90 | 1473 1927 2507 |
| 850.4 | 3.19 | 5.33 | 8.98 | 1520 1963 2548 |
| 860.4 | 3.30 | 5.40 | 9.05 | 1564 1999 2588 |
| 870.4 | 3.41 | 5.46 | 9.12 | 1607 2034 2628 |
| 880.4 | 3.51 | 5.52 | 9.18 | 1649 2068 2668 |
| 890.4 | 3.60 | 5.57 | 9.25 | 1690 2102 2707 |
| 900.4 | 3.69 | 5.63 | 9.31 | 1730 2136 2747 |

Where some of the whole tensor's principal values are negative and others positive the crystal is hyperbolic, and guides light on cones. These are the ranges over which the number of negative values stays the same, leaving out those narrower than 3 cm⁻¹:

| From (cm⁻¹) | To (cm⁻¹) | Signs |
| --- | --- | --- |
| 34 | 73 | one principal value negative |
| 95 | 100 | one principal value negative |
| 102 | 105 | one principal value negative |
| 105 | 110 | two negative |
| 110 | 119 | one principal value negative |
| 131 | 141 | one principal value negative |
| 141 | 145 | two negative |
| 145 | 150 | one principal value negative |
| 195 | 209 | one principal value negative |
| 209 | 213 | two negative |
| 213 | 233 | one principal value negative |
| 277 | 287 | one principal value negative |
| 290 | 301 | one principal value negative |
| 302 | 340 | one principal value negative |
| 359 | 374 | one principal value negative |
| 374 | 393 | two negative |
| 398 | 422 | one principal value negative |
| 423 | 426 | all three negative |
| 426 | 471 | two negative |
| 471 | 480 | one principal value negative |
| 515 | 520 | one principal value negative |
| 530 | 550 | one principal value negative |
| 551 | 565 | two negative |
| 565 | 571 | all three negative |
| 571 | 588 | two negative |
| 588 | 598 | all three negative |
| 600 | 631 | one principal value negative |
| 632 | 643 | one principal value negative |
| 644 | 679 | one principal value negative |
| 680 | 703 | one principal value negative |

A flat face binds a surface polariton near where ε rises through −1, and a small sphere resonates where it rises through −2. Taking each axis as if it were isotropic, and leaving out crossings that lie within 1 cm⁻¹ of a mode with strength along that axis:

| Axis | ε = −1 (cm⁻¹) | ε = −2 (cm⁻¹) |
| --- | --- | --- |
| x | 48, 149, 207, 232, 282, 320, 360, 426, 562, 586, 678 | 48, 149, 207, 231, 282, 317, 360, 426, 562, 586, 661 |
| y | 110, 144, 395, 475, 496, 519, 588 | 110, 144, 395, 469, 496, 519, 582 |
| z | 71, 100, 118, 143, 200, 213, 301, 391, 465, 575, 598 | 71, 100, 117, 143, 200, 213, 300, 390, 461, 574, 597 |

With a break of under 0.5 cm⁻¹ taken as none, the widest band in which ε is under −1 is 588.2–678.4 cm⁻¹ along x, 397.7–474.7 cm⁻¹ along y and 423.0–465.0 cm⁻¹ along z. Such a band can end within 1 cm⁻¹ of a mode, and so at a crossing that the table leaves out.

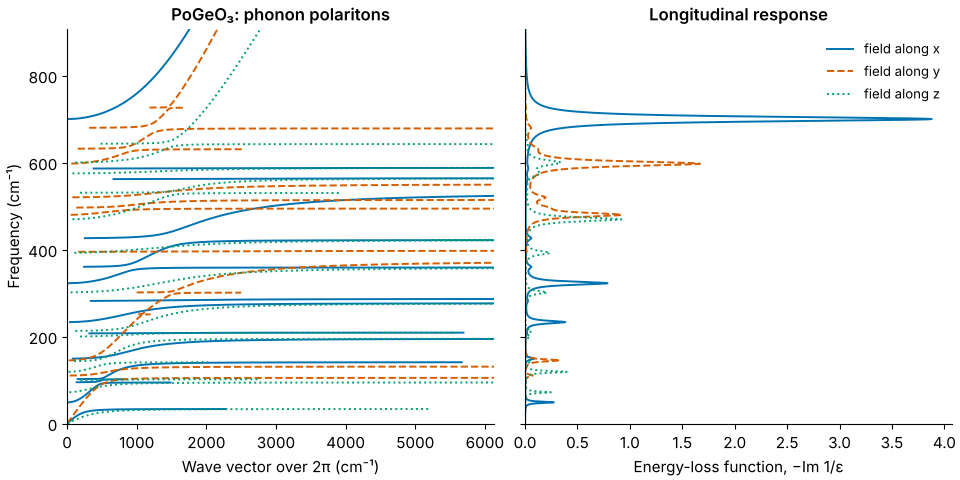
Left: the dispersion of light in polymorph S7 of PoGeO3, without damping, for a field along each Cartesian axis. No wave travels where a curve is missing. Right: the energy-loss function with the assumed widths, which peaks at the longitudinal frequencies.

The widest ranges over which it is hyperbolic without a break, on a grid with steps of 0.15 cm⁻¹, are 598–703, 277–340 and 426–480 cm⁻¹.
